# Absorption with the atoms in motion: Cs16ScGaFeCoH28, polymorph F2

The nominal charges in Cs16ScGaFeCoH28 are Cs +1, Sc +3, Ga +3, Fe +3, Co +3 and H -1.

## Absorption with the atoms in motion, of Cs16ScGaFeCoH28 in polymorph F2

Structure: F2-1 (P1), 48 atoms, which stands for 64% of the polymorph's weight at 300 K; these results are for that ordering alone
Spins: parallel (Fe↑), held fully ordered at every temperature; U − J: Fe 1.5 eV, from the calculation of the Hubbard U

Displacing a supercell's atoms lets light drive transitions that the static crystal forbids, by momentum or by symmetry, and it shifts and smears the allowed ones. So the independent-particle spectrum of the main supercell of 96 atoms, from the calculation of the gap against temperature, is compared at rest and as displaced for 300 K. Each is VASP's, in r²SCAN+rVV10+U at the held density, on a 2×2×2 mesh of 4 distinct wave vectors, with Gaussians of 0.1 eV. It is used up to 5.21 eV, within which the empty bands cover every transition. The density comes from one wave vector and the mesh need not have the crystal's symmetry, so directions that should be alike can differ a little.

### At rest

The least gap on the mesh is 2.2557 eV. VASP printed these diagonal components:

```
  frequency dependent IMAGINARY DIELECTRIC FUNCTION (independent particle, no local field effects) density-density
     E(ev)      X         Y         Z
    1.500000    0.000000    0.000000    0.000000
    1.600000    0.000000    0.000000    0.000000
    1.700000    0.000000    0.000000    0.000000
    1.800000    0.000000    0.000000    0.000000
    1.900000    0.000000    0.000000    0.000000
    2.000000    0.000016    0.000007    0.000000
    2.100000    0.001045    0.000498    0.000029
    2.200000    0.009848    0.005511    0.000360
    2.300000    0.016425    0.015338    0.001022
    2.400000    0.024521    0.037181    0.002376
    2.500000    0.031689    0.060674    0.006464
    2.600000    0.043328    0.135346    0.041961
    2.700000    0.063175    0.204340    0.178271
    2.800000    0.100836    0.311301    0.306095
    2.900000    0.155150    0.362729    0.343859
    3.000000    0.217480    0.345378    0.444915
    3.100000    0.323836    0.399855    0.633097
    3.200000    0.443259    0.528456    0.822898
    3.300000    0.574580    0.673598    0.946424
    3.400000    0.802575    0.881437    0.903697
    3.500000    1.005039    1.023909    0.896885
    3.600000    1.198944    1.103524    0.949226
    3.700000    1.377472    1.097739    0.990092
    3.800000    1.463163    1.154127    1.012165
    3.900000    1.499434    1.282325    1.243321
    4.000000    1.652603    1.323053    1.535012
    4.100000    1.881256    1.426452    1.719676
    4.200000    2.162688    1.914131    1.816088
    4.300000    2.135824    2.720019    1.765800
    4.400000    2.260129    3.270856    1.894572
    4.500000    2.990520    3.302876    2.315264
    4.600000    3.199350    3.146812    2.489324
    4.700000    2.750687    3.258904    2.747420
    4.800000    2.501715    3.266537    2.530413
    4.900000    2.613927    3.346540    2.391188
    5.000000    2.436627    3.107811    2.525222
    5.100000    2.103453    2.782893    2.374110
    5.200000    2.131027    2.626975    2.431222
```

### At 300 K, pattern 1, forward

The least gap on the mesh is 1.6561 eV. VASP printed these diagonal components:

```
  frequency dependent IMAGINARY DIELECTRIC FUNCTION (independent particle, no local field effects) density-density
     E(ev)      X         Y         Z
    1.500000    0.000045    0.000535    0.000086
    1.600000    0.001971    0.016123    0.000869
    1.700000    0.016123    0.117148    0.001374
    1.800000    0.021063    0.136519    0.001061
    1.900000    0.011660    0.027454    0.004705
    2.000000    0.016325    0.019119    0.018711
    2.100000    0.033644    0.060754    0.059119
    2.200000    0.035127    0.074298    0.078845
    2.300000    0.026654    0.081138    0.074158
    2.400000    0.051263    0.129672    0.096233
    2.500000    0.113052    0.221476    0.188839
    2.600000    0.184684    0.238973    0.287756
    2.700000    0.248222    0.242717    0.317463
    2.800000    0.287088    0.361886    0.403265
    2.900000    0.339182    0.473804    0.519067
    3.000000    0.407974    0.527104    0.675907
    3.100000    0.520574    0.647984    0.738478
    3.200000    0.687886    0.805768    0.790329
    3.300000    0.878327    0.955741    0.898462
    3.400000    0.937103    1.056443    1.061972
    3.500000    1.077597    1.163883    1.234555
    3.600000    1.362305    1.296522    1.312158
    3.700000    1.645743    1.424751    1.450175
    3.800000    1.874884    1.584075    1.600428
    3.900000    2.036090    1.845556    1.701083
    4.000000    1.922979    1.940750    1.712438
    4.100000    1.899273    2.005883    1.729053
    4.200000    2.122326    2.307471    1.854476
    4.300000    2.506583    2.785627    2.034541
    4.400000    2.555290    2.962534    2.185037
    4.500000    2.480992    2.628708    2.063386
    4.600000    2.603709    2.636678    2.164395
    4.700000    2.590606    2.965429    2.615526
    4.800000    2.442974    2.914298    2.550021
    4.900000    2.519022    2.808070    2.423942
    5.000000    2.615006    2.645956    2.413175
    5.100000    2.395854    2.424667    2.489696
    5.200000    2.086532    2.520640    2.641241
```

### At 300 K, pattern 1, reversed

The least gap on the mesh is 2.0407 eV. VASP printed these diagonal components:

```
  frequency dependent IMAGINARY DIELECTRIC FUNCTION (independent particle, no local field effects) density-density
     E(ev)      X         Y         Z
    1.500000    0.000000    0.000000    0.000000
    1.600000    0.000000    0.000000    0.000000
    1.700000    0.000000    0.000000    0.000000
    1.800000    0.000042    0.000018    0.000003
    1.900000    0.001999    0.001023    0.000269
    2.000000    0.014066    0.011340    0.004790
    2.100000    0.025903    0.036928    0.032045
    2.200000    0.057481    0.082661    0.102247
    2.300000    0.116659    0.142170    0.155506
    2.400000    0.172154    0.183468    0.177015
    2.500000    0.242512    0.296268    0.219087
    2.600000    0.343971    0.418947    0.333974
    2.700000    0.512591    0.587528    0.513867
    2.800000    0.719447    0.723688    0.587034
    2.900000    0.774555    0.874654    0.707418
    3.000000    0.813208    0.932421    0.824469
    3.100000    0.948160    0.842084    0.892608
    3.200000    0.986645    0.833269    0.897666
    3.300000    1.007850    0.890150    0.888427
    3.400000    1.161891    1.010855    0.920930
    3.500000    1.322619    1.103021    1.008942
    3.600000    1.387741    1.169508    1.151312
    3.700000    1.438777    1.494351    1.341747
    3.800000    1.675318    2.226360    1.398764
    3.900000    1.985240    2.651468    1.560460
    4.000000    2.063480    2.476697    1.902549
    4.100000    2.164763    2.316197    2.115288
    4.200000    2.400239    2.408872    2.208680
    4.300000    2.687154    2.801407    2.302649
    4.400000    2.616292    2.946510    2.469128
    4.500000    2.378728    2.871547    2.448143
    4.600000    2.378699    2.660803    2.473205
    4.700000    2.481235    2.770620    2.511474
    4.800000    2.443340    2.862348    2.493808
    4.900000    2.403688    2.876795    2.481583
    5.000000    2.366133    2.904730    2.607382
    5.100000    2.202865    2.666013    2.733302
    5.200000    2.136484    2.449050    2.587255
```

### At 300 K, pattern 2, forward

The least gap on the mesh is 1.9271 eV. VASP printed these diagonal components:

```
  frequency dependent IMAGINARY DIELECTRIC FUNCTION (independent particle, no local field effects) density-density
     E(ev)      X         Y         Z
    1.500000    0.000000    0.000000    0.000000
    1.600000    0.000000    0.000000    0.000000
    1.700000    0.000008    0.000007    0.000001
    1.800000    0.000306    0.000266    0.000052
    1.900000    0.001711    0.001408    0.001166
    2.000000    0.004064    0.002551    0.014077
    2.100000    0.007953    0.009426    0.030759
    2.200000    0.013579    0.044981    0.023391
    2.300000    0.037346    0.094835    0.031224
    2.400000    0.064060    0.140358    0.056684
    2.500000    0.113443    0.230982    0.132129
    2.600000    0.157412    0.236669    0.253902
    2.700000    0.215716    0.291426    0.342729
    2.800000    0.311415    0.458241    0.419236
    2.900000    0.394111    0.616558    0.497941
    3.000000    0.493537    0.662347    0.614404
    3.100000    0.607853    0.708684    0.766511
    3.200000    0.780932    0.814916    0.850897
    3.300000    1.000848    0.913031    0.904020
    3.400000    1.200966    1.010271    0.984429
    3.500000    1.276122    1.157419    1.119105
    3.600000    1.309704    1.315069    1.261048
    3.700000    1.541092    1.368267    1.380279
    3.800000    1.849586    1.473246    1.499328
    3.900000    1.878442    1.626654    1.561925
    4.000000    1.934250    1.958827    1.691985
    4.100000    2.058973    2.090794    1.893700
    4.200000    2.109535    1.966617    1.868761
    4.300000    2.222660    2.302011    1.917301
    4.400000    2.471752    2.634425    2.265063
    4.500000    2.570322    2.683881    2.413957
    4.600000    2.563997    2.864584    2.431060
    4.700000    2.372853    3.051165    2.486149
    4.800000    2.318900    3.046803    2.544985
    4.900000    2.323551    2.969231    2.524079
    5.000000    2.319784    2.926445    2.538592
    5.100000    2.421765    2.698629    2.497213
    5.200000    2.300283    2.622690    2.455165
```

### At 300 K, pattern 2, reversed

The least gap on the mesh is 1.8307 eV. VASP printed these diagonal components:

```
  frequency dependent IMAGINARY DIELECTRIC FUNCTION (independent particle, no local field effects) density-density
     E(ev)      X         Y         Z
    1.500000    0.000000    0.000000    0.000000
    1.600000    0.000036    0.000012    0.000001
    1.700000    0.001477    0.000480    0.000033
    1.800000    0.008431    0.003205    0.000286
    1.900000    0.011935    0.016331    0.002281
    2.000000    0.024203    0.052990    0.007774
    2.100000    0.041202    0.042034    0.016498
    2.200000    0.056134    0.063467    0.062929
    2.300000    0.104293    0.146065    0.131161
    2.400000    0.160682    0.232762    0.211363
    2.500000    0.215064    0.389959    0.298008
    2.600000    0.266231    0.519363    0.354296
    2.700000    0.315488    0.593187    0.484515
    2.800000    0.363726    0.629341    0.569478
    2.900000    0.482703    0.582047    0.672343
    3.000000    0.575863    0.582247    0.677343
    3.100000    0.635635    0.662129    0.704582
    3.200000    0.818490    0.835415    0.818357
    3.300000    0.971953    0.983162    0.983435
    3.400000    1.061257    1.042046    1.072505
    3.500000    1.185085    1.186965    1.118235
    3.600000    1.344601    1.588705    1.116272
    3.700000    1.520442    1.695948    1.295236
    3.800000    1.744235    1.637178    1.411239
    3.900000    1.874086    1.793482    1.551081
    4.000000    2.013243    2.175168    1.894127
    4.100000    2.195808    2.556431    2.039231
    4.200000    2.410420    2.798736    1.975844
    4.300000    2.505450    2.577775    1.985105
    4.400000    2.468350    2.762534    2.204246
    4.500000    2.567034    3.310613    2.532317
    4.600000    2.888855    3.022136    2.653863
    4.700000    2.692221    2.655982    2.455577
    4.800000    2.382502    2.340062    2.342888
    4.900000    2.581769    2.420928    2.528339
    5.000000    2.632865    2.498022    2.739060
    5.100000    2.579020    2.557836    2.732265
    5.200000    2.574873    2.473856    2.643487
```

### The onset and the weight

VASP's data file has the same curves more finely. Averaged over the three directions, over steps of 0.02 eV, and over each pair of arrangements, they are:

```
E (eV), at rest, pattern 1, pattern 2
1.50 0.0000 0.0001 0.0000
1.52 0.0000 0.0003 0.0000
1.54 0.0000 0.0005 0.0000
1.56 0.0000 0.0010 0.0000
1.58 0.0000 0.0018 0.0000
1.60 0.0000 0.0032 0.0000
1.62 0.0000 0.0054 0.0000
1.64 0.0000 0.0085 0.0000
1.66 0.0000 0.0126 0.0001
1.68 0.0000 0.0174 0.0002
1.70 0.0000 0.0224 0.0003
1.72 0.0000 0.0268 0.0006
1.74 0.0000 0.0299 0.0008
1.76 0.0000 0.0308 0.0012
1.78 0.0000 0.0296 0.0016
1.80 0.0000 0.0264 0.0021
1.82 0.0000 0.0220 0.0025
1.84 0.0000 0.0173 0.0030
1.86 0.0000 0.0131 0.0037
1.88 0.0000 0.0099 0.0046
1.90 0.0000 0.0079 0.0058
1.92 0.0000 0.0072 0.0076
1.94 0.0000 0.0076 0.0098
1.96 0.0000 0.0089 0.0123
1.98 0.0000 0.0111 0.0150
2.00 0.0000 0.0141 0.0176
2.02 0.0000 0.0181 0.0198
2.04 0.0000 0.0229 0.0216
2.06 0.0001 0.0286 0.0228
2.08 0.0003 0.0349 0.0238
2.10 0.0005 0.0414 0.0247
2.12 0.0010 0.0480 0.0260
2.14 0.0017 0.0543 0.0283
2.16 0.0026 0.0603 0.0320
2.18 0.0039 0.0661 0.0372
2.20 0.0052 0.0718 0.0442
2.22 0.0067 0.0774 0.0526
2.24 0.0080 0.0831 0.0620
2.26 0.0091 0.0887 0.0717
2.28 0.0100 0.0941 0.0814
2.30 0.0109 0.0994 0.0908
2.32 0.0122 0.1047 0.0999
2.34 0.0138 0.1105 0.1092
2.36 0.0160 0.1171 0.1194
2.38 0.0187 0.1251 0.1310
2.40 0.0214 0.1351 0.1445
2.42 0.0238 0.1473 0.1599
2.44 0.0258 0.1617 0.1770
2.46 0.0276 0.1780 0.1949
2.48 0.0298 0.1955 0.2128
2.50 0.0331 0.2135 0.2298
2.52 0.0379 0.2316 0.2456
2.54 0.0446 0.2493 0.2599
2.56 0.0530 0.2666 0.2730
2.58 0.0628 0.2839 0.2855
2.60 0.0736 0.3014 0.2980
2.62 0.0855 0.3197 0.3112
2.64 0.0986 0.3390 0.3253
2.66 0.1134 0.3595 0.3406
2.68 0.1302 0.3812 0.3568
2.70 0.1487 0.4038 0.3739
2.72 0.1682 0.4268 0.3913
2.74 0.1878 0.4496 0.4086
2.76 0.2066 0.4719 0.4257
2.78 0.2239 0.4932 0.4423
2.80 0.2393 0.5137 0.4586
2.82 0.2526 0.5337 0.4747
2.84 0.2639 0.5536 0.4911
2.86 0.2731 0.5738 0.5078
2.88 0.2807 0.5943 0.5246
2.90 0.2872 0.6148 0.5409
2.92 0.2936 0.6345 0.5559
2.94 0.3008 0.6528 0.5691
2.96 0.3099 0.6693 0.5806
2.98 0.3215 0.6838 0.5909
3.00 0.3361 0.6968 0.6010
3.02 0.3538 0.7092 0.6121
3.04 0.3745 0.7219 0.6252
3.06 0.3980 0.7354 0.6409
3.08 0.4242 0.7499 0.6596
3.10 0.4524 0.7650 0.6811
3.12 0.4819 0.7800 0.7051
3.14 0.5119 0.7943 0.7314
3.16 0.5416 0.8078 0.7597
3.18 0.5704 0.8206 0.7894
3.20 0.5982 0.8337 0.8198
3.22 0.6251 0.8477 0.8503
3.24 0.6515 0.8635 0.8800
3.26 0.6779 0.8811 0.9082
3.28 0.7046 0.9001 0.9347
3.30 0.7316 0.9198 0.9593
3.32 0.7587 0.9399 0.9822
3.34 0.7856 0.9600 1.0037
3.36 0.8120 0.9806 1.0239
3.38 0.8377 1.0021 1.0432
3.40 0.8625 1.0250 1.0619
3.42 0.8866 1.0495 1.0808
3.44 0.9099 1.0752 1.1007
3.46 0.9325 1.1013 1.1226
3.48 0.9543 1.1270 1.1470
3.50 0.9753 1.1517 1.1740
3.52 0.9958 1.1755 1.2031
3.54 1.0166 1.1992 1.2335
3.56 1.0382 1.2238 1.2640
3.58 1.0609 1.2506 1.2938
3.60 1.0838 1.2801 1.3225
3.62 1.1056 1.3126 1.3505
3.64 1.1244 1.3478 1.3784
3.66 1.1389 1.3852 1.4069
3.68 1.1487 1.4245 1.4364
3.70 1.1550 1.4661 1.4669
3.72 1.1600 1.5106 1.4976
3.74 1.1665 1.5589 1.5274
3.76 1.1764 1.6114 1.5552
3.78 1.1910 1.6678 1.5802
3.80 1.2100 1.7266 1.6023
3.82 1.2324 1.7854 1.6222
3.84 1.2571 1.8409 1.6414
3.86 1.2835 1.8904 1.6619
3.88 1.3117 1.9314 1.6857
3.90 1.3418 1.9627 1.7147
3.92 1.3741 1.9842 1.7500
3.94 1.4077 1.9970 1.7919
3.96 1.4413 2.0029 1.8396
3.98 1.4735 2.0041 1.8913
4.00 1.5035 2.0032 1.9445
4.02 1.5318 2.0025 1.9961
4.04 1.5606 2.0043 2.0431
4.06 1.5927 2.0102 2.0832
4.08 1.6308 2.0214 2.1151
4.10 1.6763 2.0388 2.1387
4.12 1.7287 2.0625 2.1553
4.14 1.7862 2.0924 2.1667
4.16 1.8463 2.1283 2.1750
4.18 1.9063 2.1699 2.1819
4.20 1.9641 2.2174 2.1883
4.22 2.0185 2.2707 2.1953
4.24 2.0693 2.3295 2.2036
4.26 2.1170 2.3927 2.2146
4.28 2.1626 2.4574 2.2302
4.30 2.2072 2.5191 2.2522
4.32 2.2524 2.5723 2.2818
4.34 2.2996 2.6115 2.3194
4.36 2.3510 2.6328 2.3642
4.38 2.4090 2.6355 2.4145
4.40 2.4758 2.6217 2.4677
4.42 2.5522 2.5964 2.5210
4.44 2.6361 2.5652 2.5711
4.46 2.7221 2.5331 2.6152
4.48 2.8022 2.5036 2.6514
4.50 2.8683 2.4790 2.6792
4.52 2.9146 2.4609 2.6996
4.54 2.9404 2.4511 2.7145
4.56 2.9496 2.4514 2.7258
4.58 2.9489 2.4633 2.7337
4.60 2.9453 2.4869 2.7370
4.62 2.9429 2.5203 2.7328
4.64 2.9423 2.5593 2.7186
4.66 2.9407 2.5984 2.6934
4.68 2.9338 2.6318 2.6589
4.70 2.9184 2.6550 2.6190
4.72 2.8934 2.6658 2.5791
4.74 2.8609 2.6644 2.5443
4.76 2.8253 2.6534 2.5182
4.78 2.7922 2.6366 2.5023
4.80 2.7669 2.6179 2.4966
4.82 2.7526 2.6012 2.4995
4.84 2.7499 2.5890 2.5092
4.86 2.7570 2.5826 2.5235
4.88 2.7699 2.5820 2.5404
4.90 2.7836 2.5857 2.5579
4.92 2.7921 2.5915 2.5744
4.94 2.7900 2.5969 2.5884
4.96 2.7729 2.5998 2.5990
4.98 2.7389 2.5984 2.6058
5.00 2.6892 2.5917 2.6089
5.02 2.6287 2.5794 2.6085
5.04 2.5648 2.5617 2.6050
5.06 2.5052 2.5391 2.5989
5.08 2.4562 2.5131 2.5908
5.10 2.4211 2.4855 2.5810
5.12 2.3998 2.4587 2.5699
5.14 2.3901 2.4354 2.5574
5.16 2.3883 2.4179 2.5434
5.18 2.3911 2.4074 2.5281
```

Each is summed from zero, a row standing for 0.01 eV on either side, and the table gives the photon energy by which the area reaches each value. Areas are used since the mesh leaves spikes in the curve itself.

| Area under ε₂ from zero (eV) | Reached at rest by (eV) | At 300 K, pattern 1 (eV) | At 300 K, pattern 2 (eV) | Shift (meV) |
| --- | --- | --- | --- | --- |
| 0.01 | 2.595 | 2.118 | 2.255 | −409 ± 69 |
| 0.03 | 2.751 | 2.360 | 2.431 | −355 ± 36 |
| 0.1 | 3.005 | 2.666 | 2.690 | −327 ± 12 |
| 0.3 | 3.357 | 3.027 | 3.076 | −306 ± 24 |
| 1 | 3.979 | 3.710 | 3.729 | −260 ± 10 |
| 3 | 4.817 | 4.624 | 4.649 | −181 ± 13 |

The area in each window, in eV, shows how the motion changes the absorption there.

| Window (eV) | At rest | At 300 K |
| --- | --- | --- |
| 1.5 to 2.0 | 0.0000 | 0.0041 ± 0.0025 |
| 2.0 to 2.5 | 0.0053 | 0.0439 ± 0.0017 |
| 2.5 to 3.0 | 0.0928 | 0.2190 ± 0.0101 |
| 3.0 to 3.5 | 0.3299 | 0.4433 ± 0.0030 |
| 3.5 to 4.0 | 0.6027 | 0.7839 ± 0.0184 |
| 4.0 to 4.5 | 1.0497 | 1.1509 ± 0.0137 |
| 4.5 to 5.0 | 1.4240 | 1.2969 ± 0.0094 |

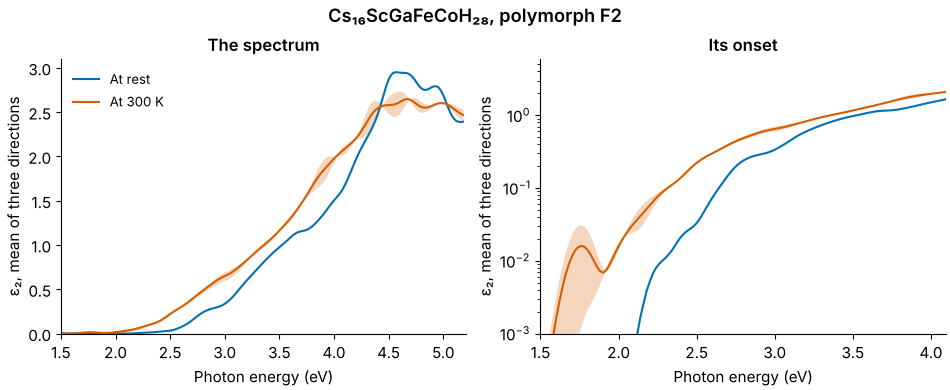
The imaginary part of the permittivity in a supercell of 96 atoms, at rest and displaced as at 300 K, on a linear and a logarithmic scale. The shading spans the two pairs of arrangements. Both curves have the same Gaussian smearing of 0.1 eV.

### Limits

The mesh's least gap at rest is 2.26 eV, against 2.24 eV at the wave vectors where the gap's shift is followed. A mesh this coarse can leave false peaks in either curve, and no finer one was tried.

The smallest areas can follow the smearing's tail and each arrangement's outermost levels, whose least gaps on the mesh are 1.66, 2.04, 1.93 and 1.83 eV. Those depend on the supercell's size, so these shifts aren't the gap's.

Electrons and holes don't interact, the gap is that of r²SCAN+rVV10+U, and spin–orbit coupling, thermal expansion and polar waves longer than the supercell are left out.

The bars are half the difference between two pairs of arrangements, and at least one in the last digit. They cover sampling alone, and two pairs can agree by chance.

The displacements are those of PET-MAD's harmonic phonons, and DFT's restoring work on them is 1.25 times the harmonic one.

### Wall time and hardware

VASP, r²SCAN+rVV10+U with spin, self-consistent density and optical spectrum of a supercell of 96 atoms: a median of 58 min of wall time each (45 to 98 over 5 runs, to the nearest minute), on 60 virtual x86-64 CPUs of shared hosts, with one rank on each or on every other one
